# The vibrations of Ti6Sn2PbBr36

The nominal charges in Ti6Sn2PbBr36 are Ti +4, Sn +4, Pb +4 and Br -1. These are the harmonic vibrations of its low states, in a learned interatomic potential.

## S1, at 0.0 meV/atom

Harmonic phonons, in a supercell of 45 atoms: the mean frequency is 3.82 THz and the highest 12.02 THz.
This small supercell only interpolates most wave vectors, so imaginary modes in it are weak evidence of instability. They came out at q = (0, 0.5, 0.5), 0.36i THz (its cell is too large to follow).
On the mesh, 0.1% of the modes came out below 0.3i THz. Imaginary modes count as real in what follows.
The zero-point energy is 23.7 meV/atom. The vibrational free energy is -68.9 meV/atom at 300 K and -468.4 at 900 K, with entropies of 5.84 and 9.06 k per atom.

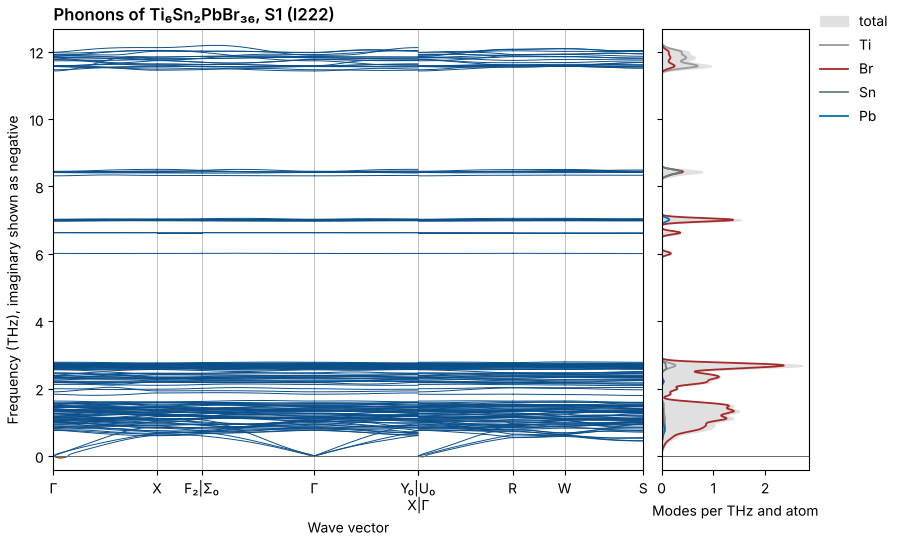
The phonon dispersion of S1, the lowest state, and its density of states by element, from finite displacements in a supercell of 360 atoms in the learned potential, with no splitting of longitudinal and transverse optical modes at Γ. No branch is imaginary by more than 0.1i THz. The search's smaller supercell had given 0.36i THz at q = (0, 0.5, 0.5), which this one doesn't bear out. The top tenth of the frequency range, which ends near 12.2 THz, is 73% Ti and 27% Br by kinetic energy, and the lowest 15% of the modes are 82% Br.

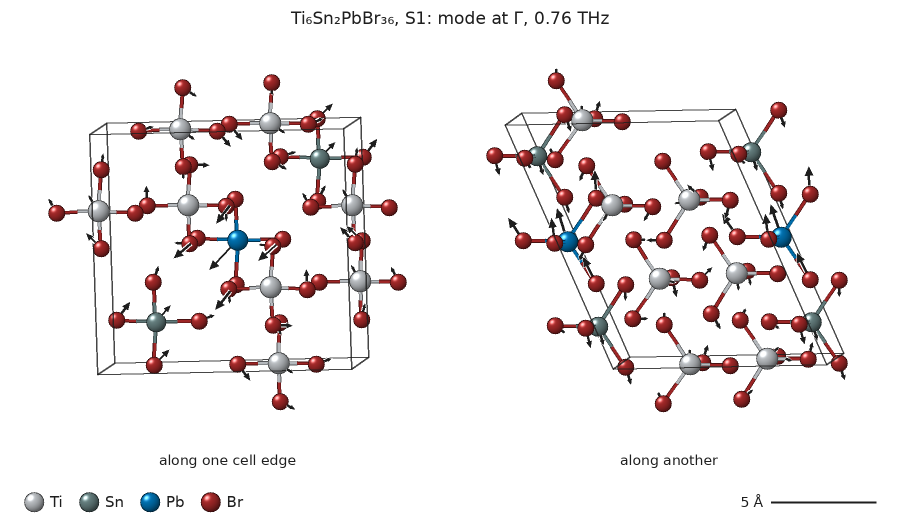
The lowest optical mode at Γ, in S1: 0.76 THz (25 cm⁻¹). By kinetic energy it is 65% Br and 27% Pb. The arrows give the atoms' displacements, much enlarged and seen along two edges of the cell. Those under 15% of the largest are left out.

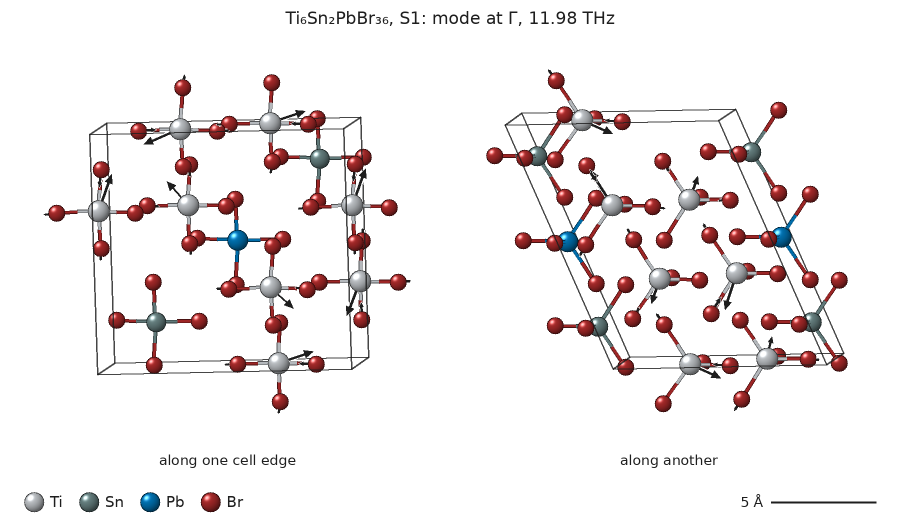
The highest mode at Γ, in S1: 11.98 THz (400 cm⁻¹). By kinetic energy it is 73% Ti and 26% Br. The arrows give the atoms' displacements, much enlarged and seen along two edges of the cell. Those under 15% of the largest are left out.

## S27, at +1.1 meV/atom

Harmonic phonons, in a supercell of 45 atoms: the mean frequency is 3.82 THz and the highest 12.03 THz.
At the few wave vectors tested for instability, no mode lies below 0.3i THz.
The zero-point energy is 23.7 meV/atom. The vibrational free energy is -69.3 meV/atom at 300 K and -469.7 at 900 K, with entropies of 5.86 and 9.08 k per atom.

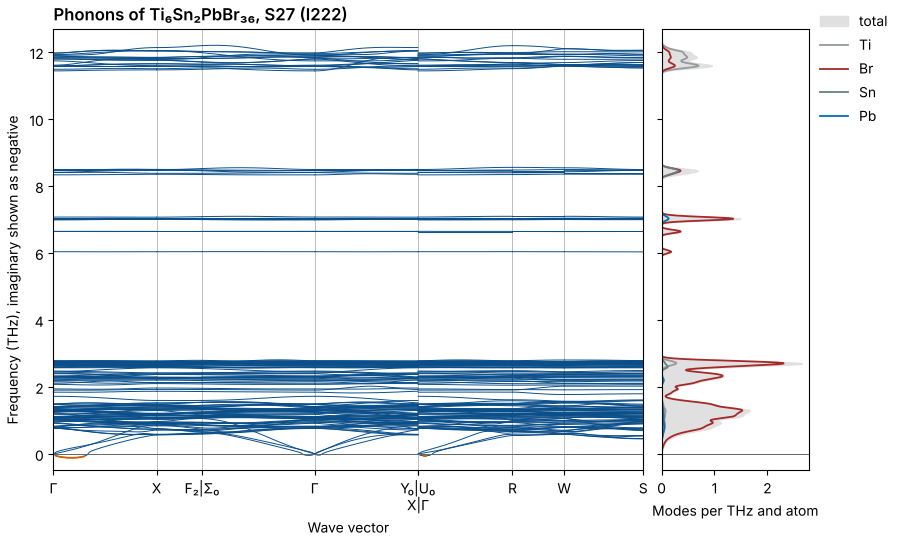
The phonon dispersion of S27, at +1.1 meV/atom, and its density of states by element, from finite displacements in a supercell of 360 atoms in the learned potential, with no splitting of longitudinal and transverse optical modes at Γ. A branch dips to 0.11i THz, but only where it is interpolated: at the wave vectors that the supercell holds, none is imaginary. The top tenth of the frequency range, which ends near 12.2 THz, is 73% Ti and 27% Br by kinetic energy, and the lowest 15% of the modes are 84% Br.

## S177, at +2.0 meV/atom

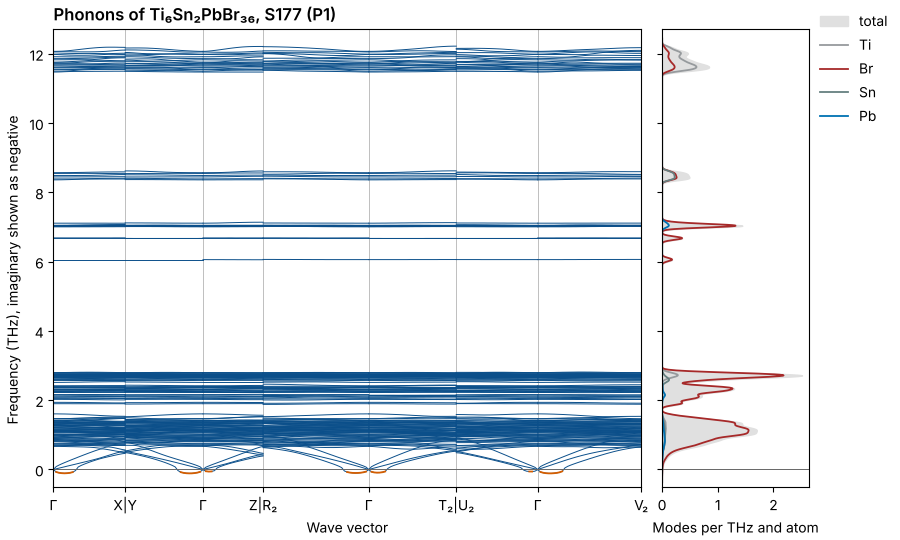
The phonon dispersion of S177, at +2.0 meV/atom, and its density of states by element, from finite displacements in a supercell of 360 atoms in the learned potential, with no splitting of longitudinal and transverse optical modes at Γ. A branch dips to 0.11i THz, but only where it is interpolated: at the wave vectors that the supercell holds, none is imaginary. The top tenth of the frequency range, which ends near 12.2 THz, is 73% Ti and 27% Br by kinetic energy, and the lowest 15% of the modes are 85% Br.
